# The orderings of Ti2Si3Se9O on framework F2

The nominal charges in Ti2Si3Se9O are Ti +4, Si +4, Se -2 and O -2. This lists ways in which its elements can be arranged on one framework, each relaxed, atoms and cell together. These energies come from a learned interatomic potential, not from DFT, and are for static structures at zero pressure.

Framework F2 was taken from state S5. In its cell of 60 atoms, Si and Ti share sites, which gives 125970 arrangements. With the shared sites taken as alike it has space group Pm, and 2 symmetry operations map the cell on itself. 798 distinct ones were relaxed. A lattice cluster expansion proposed most of them, by importance sampling, but every energy is the potential's own. In 581 the atoms left the framework as they relaxed.

The mean cell, in Å and degrees: a 3.524, b 14.217, c 28.870, α 94.4, β 88.9, γ 90.2
Its other atoms, in fractional coordinates:
Se 0.552 0.305 0.501
Se 0.077 0.064 0.507
Se 0.554 0.201 0.610
Se 0.035 0.371 0.699
Se 0.519 0.226 0.781
Se 0.986 0.990 0.806
Se 0.459 0.155 0.898
Se 0.068 0.413 0.896
Se 0.014 0.045 0.993
Se 0.601 0.310 0.995
Se 0.042 0.459 0.092
Se 0.590 0.214 0.096
Se 0.553 0.385 0.196
Se 0.010 0.136 0.204
Se 0.545 0.016 0.301
Se 0.545 0.272 0.304
Se 0.015 0.413 0.404
Se 0.175 0.166 0.401
Se 0.544 0.818 0.494
Se 0.509 0.575 0.499
Se 0.061 0.706 0.601
Se 0.568 0.461 0.597
Se 0.536 0.876 0.681
Se 0.041 0.736 0.773
Se 0.540 0.503 0.803
Se 0.033 0.666 0.894
Se 0.533 0.900 0.900
Se 0.558 0.556 0.994
Se 0.097 0.806 0.011
Se 0.585 0.972 0.103
Se 0.051 0.886 0.211
Se 0.563 0.646 0.181
Se 0.023 0.515 0.293
Se 0.537 0.767 0.302
Se 0.030 0.911 0.390
Se 0.039 0.670 0.402
O 0.050 0.010 0.611
O 0.036 0.073 0.705
O 0.544 0.577 0.702
O 0.078 0.776 0.115
The shared sites:
1 0.056 0.207 0.476
2 0.057 0.108 0.585
3 0.040 0.976 0.667
4 0.021 0.120 0.763
5 0.962 0.042 0.889
6 0.057 0.448 0.976
7 0.541 0.359 0.068
8 0.517 0.224 0.176
9 0.522 0.414 0.276
10 0.515 0.309 0.385
11 0.044 0.710 0.482
12 0.562 0.608 0.578
13 0.542 0.465 0.677
14 0.541 0.631 0.758
15 0.530 0.558 0.883
16 0.516 0.938 0.978
17 0.085 0.868 0.080
18 0.066 0.745 0.169
19 0.042 0.902 0.297
20 0.531 0.799 0.382

Each line gives the elements on the shared sites in that order, the space group before relaxing if it isn't P1, the number of arrangements that symmetry makes the same as this one, the relaxed volume in Å³/atom, and the energy in meV per atom above the lowest state of Ti2Si3Se9O that the search found. These are the 100 lowest of the 798, in no order.

Ti Si Si Si Si Si Si Si Si Ti Ti Ti Si Si Ti Ti Si Si Ti Ti, Pm, ×1, 23.61, +13.3
Ti Si Si Si Ti Ti Si Si Ti Ti Si Si Si Si Ti Ti Si Si Ti Si, Pm, ×1, 23.43, +6.7, left the framework
Ti Si Si Si Ti Ti Ti Si Si Ti Si Si Si Si Ti Ti Si Si Ti Si, Pm, ×1, 23.34, +11.6, left the framework
Si Si Si Si Si Ti Ti Si Ti Ti Ti Si Si Si Si Ti Si Si Ti Ti, Pm, ×1, 23.52, +14.1, left the framework
Si Si Si Si Ti Ti Si Ti Ti Ti Si Si Si Si Si Ti Si Si Ti Ti, Pm, ×1, 23.59, +14.2, left the framework
Ti Si Si Si Si Ti Si Si Ti Ti Ti Si Si Si Ti Si Si Si Ti Ti, Pm, ×1, 23.50, +8.7, left the framework
Si Si Si Si Si Ti Ti Si Ti Si Ti Si Si Si Ti Ti Si Si Ti Ti, Pm, ×1, 23.62, +14.3
Ti Si Si Si Si Ti Ti Si Si Ti Ti Si Si Si Ti Si Si Si Ti Ti, Pm, ×1, 23.62, +12.9, left the framework
Si Si Si Si Ti Ti Si Si Ti Ti Si Si Si Si Ti Ti Si Si Ti Ti, Pm, ×1, 23.28, +4.2
Si Si Si Si Ti Ti Ti Si Si Ti Si Si Si Si Ti Ti Si Si Ti Ti, Pm, ×1, 23.33, +8.0, left the framework
Ti Si Si Si Ti Ti Si Si Si Ti Ti Si Si Si Ti Ti Si Si Si Ti, Pm, ×1, 23.25, +6.0
Si Si Si Si Si Ti Ti Si Ti Ti Si Si Si Si Ti Ti Si Si Ti Ti, Pm, ×1, 23.63, +11.5, left the framework
Ti Si Si Si Si Ti Ti Si Si Ti Ti Si Si Si Ti Ti Si Si Si Ti, Pm, ×1, 23.48, +13.9, left the framework
Ti Si Si Si Si Ti Si Si Ti Ti Ti Si Si Si Ti Ti Si Si Si Ti, Pm, ×1, 23.41, +12.6, left the framework
Si Si Si Si Si Ti Ti Si Ti Ti Ti Ti Si Si Si Si Si Si Ti Ti, Pm, ×1, 23.54, +14.1, left the framework
Ti Si Si Si Ti Si Si Ti Ti Ti Si Si Si Si Ti Si Si Si Ti Ti, Pm, ×1, 23.67, +14.9, left the framework
Si Si Si Si Ti Ti Ti Si Si Ti Ti Si Si Si Si Ti Si Si Ti Ti, Pm, ×1, 23.71, +13.2, left the framework
Si Si Si Si Si Si Si Ti Ti Ti Ti Si Si Si Ti Ti Si Si Ti Ti, Pm, ×1, 23.64, +15.0, left the framework
Si Si Si Si Ti Ti Si Si Ti Ti Ti Si Si Si Si Ti Si Si Ti Ti, Pm, ×1, 23.41, +9.6, left the framework
Si Si Si Ti Si Ti Si Si Ti Ti Si Si Si Si Ti Ti Si Si Ti Ti, Pm, ×1, 23.34, +14.9, left the framework
Si Si Si Si Ti Ti Ti Si Si Si Ti Si Si Si Ti Ti Si Si Ti Ti, Pm, ×1, 23.35, +9.3
Ti Si Si Si Si Ti Si Ti Ti Ti Si Si Si Si Ti Si Si Si Ti Ti, Pm, ×1, 23.58, +13.4, left the framework
Ti Si Si Si Ti Ti Si Si Si Ti Ti Si Si Si Ti Si Si Si Ti Ti, Pm, ×1, 23.39, +8.8, left the framework
Si Si Si Si Ti Ti Si Si Ti Si Ti Si Si Si Ti Ti Si Si Ti Ti, Pm, ×1, 23.35, +7.4, left the framework
Si Si Si Si Ti Ti Ti Ti Ti Ti Si Si Si Si Ti Ti Si Si Si Si, Pm, ×1, 23.22, +13.5, left the framework
Ti Si Si Si Si Ti Si Si Ti Ti Ti Si Si Si Ti Ti Si Si Ti Si, Pm, ×1, 23.39, +14.0, left the framework
Ti Si Si Si Si Ti Ti Si Si Ti Ti Si Si Si Ti Ti Si Si Ti Si, Pm, ×1, 23.48, +15.4
Si Si Si Si Si Ti Si Ti Ti Ti Ti Si Si Si Si Ti Si Si Ti Ti, Pm, ×1, 23.59, +13.9, left the framework
Si Si Si Si Ti Si Si Si Ti Ti Ti Si Si Si Ti Ti Si Si Ti Ti, Pm, ×1, 23.35, +9.6, left the framework
Si Si Si Si Ti Ti Ti Si Ti Ti Si Si Si Si Si Ti Si Si Ti Ti, Pm, ×1, 23.71, +12.3, left the framework
Ti Si Si Si Ti Ti Si Si Ti Ti Si Si Si Si Ti Si Si Si Ti Ti, Pm, ×1, 23.66, +9.0, left the framework
Ti Si Si Si Ti Ti Si Si Ti Ti Ti Si Si Si Si Ti Si Si Si Ti, Pm, ×1, 23.46, +13.3, left the framework
Si Si Si Si Ti Ti Ti Si Ti Si Si Si Si Si Ti Ti Si Si Ti Ti, Pm, ×1, 23.37, +11.7
Si Si Si Si Ti Ti Si Si Si Ti Ti Ti Si Si Ti Si Si Si Ti Ti, Pm, ×1, 23.55, +13.6
Si Si Si Si Si Ti Si Si Ti Ti Ti Si Si Si Ti Ti Si Si Ti Ti, Pm, ×1, 23.29, +8.8, left the framework
Ti Si Si Si Ti Ti Ti Si Ti Ti Si Si Si Si Si Ti Si Si Ti Si, Pm, ×1, 23.74, +12.6, left the framework
Si Si Si Si Si Ti Ti Si Si Ti Ti Si Si Si Ti Ti Si Si Ti Ti, Pm, ×1, 23.69, +12.6
Si Si Si Ti Ti Ti Si Si Ti Ti Si Si Si Si Si Ti Si Si Ti Ti, Pm, ×1, 23.53, +14.4, left the framework
Ti Si Si Si Ti Ti Si Ti Ti Ti Si Si Si Si Si Si Si Si Ti Ti, Pm, ×1, 23.62, +13.1, left the framework
Ti Si Si Ti Si Ti Si Si Ti Ti Si Si Si Si Ti Si Si Si Ti Ti, Pm, ×1, 23.73, +15.2, left the framework
Si Si Si Si Ti Ti Si Si Si Ti Ti Si Si Si Ti Ti Si Si Ti Ti, Pm, ×1, 23.39, +5.2
Ti Si Si Si Ti Ti Si Si Ti Ti Si Si Si Si Ti Ti Si Si Si Ti, Pm, ×1, 23.55, +8.9, left the framework
Ti Si Si Si Ti Ti Si Si Ti Ti Ti Si Si Si Si Si Si Si Ti Ti, Pm, ×1, 23.75, +14.4, left the framework
Si Si Si Si Ti Ti Si Si Ti Ti Si Ti Si Si Ti Ti Si Si Ti Si, Pm, ×1, 23.43, +15.3, left the framework
Si Si Si Si Ti Si Si Ti Ti Ti Si Si Si Si Ti Ti Si Si Ti Ti, Pm, ×1, 23.61, +14.5, left the framework
Ti Si Si Si Ti Ti Si Si Si Ti Ti Si Si Si Ti Ti Si Si Ti Si, Pm, ×1, 23.21, +7.8
Ti Si Si Si Si Ti Si Si Si Si Ti Ti Si Si Ti Ti Si Si Ti Ti, Pm, ×1, 23.48, +14.3
Ti Si Si Si Si Ti Ti Si Ti Ti Si Si Si Si Ti Si Si Si Ti Ti, Pm, ×1, 23.64, +12.4, left the framework
Si Si Si Si Si Ti Si Si Ti Ti Ti Ti Si Si Ti Si Si Si Ti Ti, Pm, ×1, 23.42, +10.5
Si Si Si Si Si Ti Ti Si Si Ti Ti Ti Si Si Ti Si Si Si Ti Ti, Pm, ×1, 23.60, +14.8
Si Si Si Si Si Ti Ti Si Si Si Ti Ti Si Si Ti Ti Si Si Ti Ti, Pm, ×1, 23.49, +13.7
Si Si Si Si Ti Ti Si Si Ti Ti Ti Si Si Si Ti Ti Si Si Ti Si, Pm, ×1, 23.26, +8.6
Ti Si Si Si Si Ti Ti Si Ti Ti Si Si Si Si Si Ti Si Si Ti Ti, Pm, ×1, 23.59, +13.7, left the framework
Si Si Si Si Si Ti Si Si Ti Ti Ti Ti Si Si Si Ti Si Si Ti Ti, Pm, ×1, 23.49, +10.4, left the framework
Si Si Si Si Ti Ti Ti Si Si Ti Ti Si Si Si Ti Ti Si Si Ti Si, Pm, ×1, 23.38, +12.8
Ti Si Si Si Ti Si Si Si Si Ti Ti Ti Si Si Ti Si Si Si Ti Ti, Pm, ×1, 23.61, +13.5
Si Si Si Si Ti Ti Ti Si Ti Ti Si Si Si Si Ti Ti Si Si Si Ti, Pm, ×1, 23.44, +11.3, left the framework
Si Si Si Si Ti Ti Ti Si Ti Ti Ti Si Si Si Si Si Si Si Ti Ti, Pm, ×1, 23.33, +13.4, left the framework
Si Si Si Si Ti Si Si Si Ti Ti Ti Ti Si Si Si Ti Si Si Ti Ti, Pm, ×1, 23.50, +10.8, left the framework
Si Si Si Si Ti Ti Ti Si Ti Si Ti Si Si Si Ti Si Si Si Ti Ti, Pm, ×1, 23.58, +13.4, left the framework
Ti Si Si Si Ti Ti Ti Si Ti Ti Si Si Si Si Ti Si Si Si Ti Si, Pm, ×1, 23.66, +13.9, left the framework
Ti Si Si Si Si Si Si Si Ti Ti Ti Ti Si Si Ti Si Si Si Ti Ti, Pm, ×1, 23.46, +12.1, left the framework
Si Si Si Si Ti Si Si Ti Ti Ti Ti Si Si Si Ti Si Si Si Ti Ti, Pm, ×1, 23.61, +15.2, left the framework
Ti Si Si Si Si Ti Si Si Si Ti Ti Si Si Si Ti Ti Si Si Ti Ti, Pm, ×1, 23.38, +9.9, left the framework
Si Si Si Si Si Ti Si Ti Ti Ti Ti Si Si Si Ti Si Si Si Ti Ti, Pm, ×1, 23.47, +13.8, left the framework
Si Si Si Si Ti Ti Ti Si Ti Ti Si Si Si Si Ti Si Si Si Ti Ti, Pm, ×1, 23.52, +10.6, left the framework
Si Si Si Si Ti Ti Si Si Si Si Ti Ti Si Si Ti Ti Si Si Ti Ti, Pm, ×1, 23.45, +7.7
Ti Si Si Si Ti Ti Ti Ti Ti Ti Si Si Si Si Si Si Si Si Ti Si, Pm, ×1, 23.51, +15.1, left the framework
Si Si Si Si Ti Ti Si Si Si Ti Ti Ti Si Si Si Ti Si Si Ti Ti, Pm, ×1, 23.62, +14.5
Ti Si Si Si Ti Ti Ti Si Si Ti Ti Si Si Si Ti Si Si Si Si Ti, Pm, ×1, 23.49, +13.6, left the framework
Ti Si Si Si Ti Ti Ti Si Si Ti Si Si Si Si Si Ti Si Si Ti Ti, Pm, ×1, 23.70, +13.2, left the framework
Ti Si Si Si Ti Si Si Si Si Ti Ti Si Si Si Ti Ti Si Si Ti Ti, Pm, ×1, 23.37, +11.8, left the framework
Si Si Si Si Ti Ti Ti Si Ti Si Ti Si Si Si Ti Ti Si Si Si Ti, Pm, ×1, 23.37, +13.3, left the framework
Si Si Si Si Ti Ti Si Ti Ti Ti Si Si Si Si Ti Ti Si Si Ti Si, Pm, ×1, 23.54, +13.3, left the framework
Ti Si Si Si Ti Ti Si Si Ti Ti Si Si Si Si Si Ti Si Si Ti Ti, Pm, ×1, 23.49, +9.0, left the framework
Ti Si Si Si Ti Ti Si Si Ti Ti Ti Si Si Si Ti Si Si Si Si Ti, Pm, ×1, 23.47, +12.3, left the framework
Ti Si Si Si Ti Ti Si Si Si Si Ti Si Si Si Ti Ti Si Si Ti Ti, Pm, ×1, 23.39, +9.6
Si Si Si Si Ti Ti Si Si Ti Ti Ti Si Si Si Ti Si Si Si Ti Ti, Pm, ×1, 23.41, +9.7, left the framework
Si Si Si Si Ti Ti Ti Si Si Ti Ti Si Si Si Ti Si Si Si Ti Ti, Pm, ×1, 23.59, +11.7
Ti Si Si Si Ti Ti Si Ti Ti Ti Si Si Si Si Ti Ti Si Si Si Si, Pm, ×1, 23.23, +12.0, left the framework
Ti Si Si Si Ti Ti Si Si Si Ti Ti Si Si Si Si Ti Si Si Ti Ti, Pm, ×1, 23.44, +11.4, left the framework
Ti Si Si Si Ti Si Si Si Ti Ti Si Si Si Si Ti Ti Si Si Ti Ti, Pm, ×1, 23.32, +9.0, left the framework
Ti Si Si Si Ti Ti Si Si Ti Ti Ti Si Si Si Ti Si Si Si Ti Si, Pm, ×1, 23.50, +13.2, left the framework
Si Si Si Si Si Ti Ti Si Ti Ti Ti Si Si Si Ti Ti Si Si Si Ti, Pm, ×1, 23.71, +15.1, left the framework
Si Si Si Si Ti Ti Si Ti Ti Ti Ti Si Si Si Si Si Si Si Ti Ti, Pm, ×1, 23.56, +13.8, left the framework
Si Si Si Si Ti Ti Si Ti Ti Ti Si Si Si Si Ti Ti Si Si Si Ti, Pm, ×1, 23.37, +12.9, left the framework
Ti Si Si Si Ti Ti Ti Si Si Ti Ti Si Si Si Ti Si Si Si Ti Si, Pm, ×1, 23.42, +14.3
Ti Si Si Si Si Ti Si Si Ti Ti Si Si Si Si Ti Ti Si Si Ti Ti, Pm, ×1, 23.43, +9.6, left the framework
Ti Si Si Si Ti Si Si Ti Ti Ti Si Si Si Si Si Ti Si Si Ti Ti, Pm, ×1, 23.76, +15.0, left the framework
Si Si Si Si Si Ti Si Si Si Ti Ti Ti Si Si Ti Ti Si Si Ti Ti, Pm, ×1, 23.56, +12.7
Ti Si Si Si Si Ti Ti Si Si Ti Si Si Si Si Ti Ti Si Si Ti Ti, Pm, ×1, 23.70, +12.6
Si Si Si Si Ti Ti Ti Si Si Ti Ti Si Si Si Ti Ti Si Si Si Ti, Pm, ×1, 23.46, +11.8
Ti Si Si Si Ti Ti Si Ti Ti Ti Si Si Si Si Ti Si Si Si Ti Si, Pm, ×1, 23.59, +14.4, left the framework
Si Si Si Si Ti Ti Si Si Ti Ti Ti Si Si Si Ti Ti Si Si Si Ti, Pm, ×1, 23.34, +11.2
Ti Si Si Si Ti Si Si Si Ti Ti Ti Si Si Si Si Ti Si Si Ti Ti, Pm, ×1, 23.87, +15.0, left the framework
Ti Si Si Si Ti Ti Si Si Si Ti Si Si Si Si Ti Ti Si Si Ti Ti, Pm, ×1, 23.43, +5.7
Si Si Si Si Si Ti Ti Si Ti Ti Ti Si Si Si Ti Si Si Si Ti Ti, Pm, ×1, 23.49, +11.8, left the framework
Ti Si Si Si Ti Ti Si Si Ti Ti Ti Si Si Si Ti Ti Si Si Si Si, Pm, ×1, 23.33, +13.5, left the framework
Si Si Si Si Si Si Si Si Ti Ti Ti Ti Si Si Ti Ti Si Si Ti Ti, Pm, ×1, 23.52, +11.2, left the framework
Ti Si Si Si Si Ti Si Si Ti Ti Ti Si Si Si Si Ti Si Si Ti Ti, Pm, ×1, 23.81, +15.0, left the framework

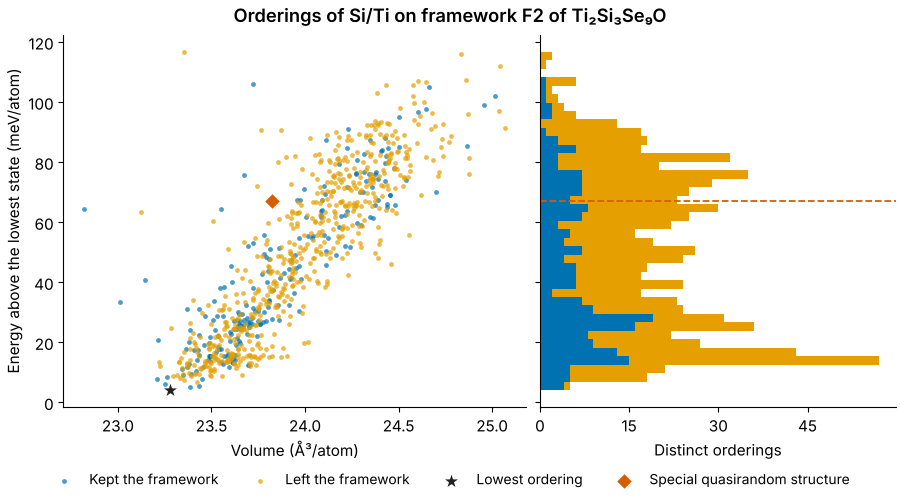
A sample of 798 orderings of Si/Ti in the 60-atom cell of framework F2, weighted towards low energies, lies from +4.2 to +116.7 meV/atom once relaxed. The special quasirandom structure lies at +67.1. In 581 the atoms left the framework.
